# The gap against temperature: CsZnCuF4, polymorph S1

The nominal charges in CsZnCuF4 are Cs +1, Zn +2, Cu +1 and F -1.

## The gap against temperature of CsZnCuF4 in polymorph S1

Structure: S1 (P-1), 28 atoms

Atoms move even at 0 K, and that moves the band edges. The shift is found here by freezing the motion. In a supercell every phonon is given its root mean square amplitude at a temperature, with a random sign, and DFT gives the levels of that one arrangement. Each pattern of signs is calculated forward and reversed, which cancels every term that is odd in the displacements, and several patterns show how much is left of the cross terms between modes. The same signs serve at every temperature. Freezing the atoms is sound between levels that lie far more than a phonon's energy apart, and is rough for closer ones.

The levels are from VASP with r²SCAN+rVV10 at a cutoff of 500 eV. The density is summed at the one wave vector (¼, ¼, ¼) of the supercell, which can split degenerate levels a little, and the wave vectors of the band edges are added with no weight. The weighted point alone sets the Fermi level, so the occupations that VASP prints at the others mean nothing, and the edges are found by counting bands. Only differences from the same supercell at rest are used. A single edge's shift is measured from the cell's mean electrostatic potential, and only the gap's is free of that reference.

### The supercells and their phonons

A displaced supercell samples only the phonons whose waves fit it, so it should be wide in every direction. Among the multiples of the cell of its size, the roundest was taken, and a smaller one to show how much the size matters.

| Supercell | Atoms | Rows, in the cell's vectors | Lengths (Å) | Volume (Å³) |
| --- | --- | --- | --- | --- |
| Main | 112 | −2 0 0; 1 −1 −1; −1 −1 1 | 12.38, 13.50, 14.21 | 1802 |
| Small | 56 | 1 −1 0; 1 1 0; 0 0 1 | 9.52, 9.53, 10.07 | 901 |

The phonons come from PET-MAD, a potential learned from r²SCAN, which is the one meant here unless another is named, by displacements of 0.02 Å at DFT's lattice. Its atoms were first relaxed, and moved by at most 0.034 Å. The modes are then laid on DFT's own positions. All of that took 70 s of wall time on 16 virtual x86-64 CPUs (AMD EPYC), loading included. The main supercell has 333 modes besides the translations, all real. Their frequencies in THz are:

```
0.59 0.62 0.65 0.74 0.74 0.77 0.94 1.03 1.07 1.08 1.10 1.19 1.27 1.30 1.36 1.37
1.39 1.41 1.43 1.43 1.45 1.50 1.53 1.54 1.55 1.56 1.57 1.64 1.72 1.72 1.73 1.74
1.76 1.77 1.78 1.80 1.87 1.88 1.90 1.92 1.97 1.99 1.99 2.06 2.06 2.09 2.15 2.16
2.16 2.19 2.19 2.20 2.23 2.25 2.29 2.30 2.31 2.31 2.33 2.36 2.37 2.38 2.40 2.45
2.46 2.46 2.46 2.46 2.49 2.49 2.56 2.57 2.57 2.57 2.58 2.65 2.65 2.67 2.68 2.68
2.68 2.69 2.69 2.70 2.89 2.95 2.96 2.97 2.97 3.05 3.16 3.17 3.20 3.20 3.22 3.23
3.32 3.35 3.36 3.48 3.48 3.52 3.53 3.53 3.54 3.55 3.62 3.63 3.68 3.70 3.70 3.71
3.73 3.78 3.82 3.86 3.86 3.86 3.87 4.02 4.10 4.10 4.10 4.11 4.11 4.21 4.30 4.32
4.36 4.36 4.38 4.39 4.48 4.53 4.57 4.58 4.58 4.59 4.59 4.63 4.63 4.67 4.71 4.78
4.80 4.80 4.84 4.85 4.93 5.02 5.07 5.07 5.08 5.13 5.14 5.21 5.23 5.23 5.28 5.30
5.38 5.38 5.38 5.44 5.45 5.59 5.60 5.61 5.61 5.61 5.62 5.63 5.69 5.70 5.70 5.73
5.78 5.79 5.82 5.87 5.88 5.95 5.96 5.98 6.01 6.02 6.06 6.07 6.10 6.11 6.12 6.12
6.13 6.18 6.35 6.37 6.38 6.61 6.62 6.71 6.71 6.71 6.88 6.89 6.95 6.97 7.04 7.08
7.15 7.16 7.17 7.17 7.19 7.20 7.29 7.31 7.35 7.41 7.45 7.47 7.47 7.58 7.59 7.62
7.62 7.67 7.75 7.82 7.83 7.84 7.86 7.97 7.98 7.99 7.99 8.00 8.13 8.15 8.16 8.26
8.28 8.29 8.38 8.42 8.43 8.60 8.82 8.83 8.86 8.88 8.98 9.09 9.11 9.22 9.22 9.31
9.42 9.43 9.43 9.44 9.49 9.65 9.79 9.79 9.86 9.87 9.89 9.93 9.95 10.02 10.02 10.22
10.42 10.55 10.55 10.56 10.56 11.07 11.17 11.21 11.25 11.31 11.34 11.61 11.71 13.10 13.10 13.19
13.20 13.20 13.34 13.35 13.40 13.42 13.44 13.52 13.53 13.72 13.80 13.81 13.84 13.88 14.30 14.30
14.49 14.50 14.53 14.53 14.61 14.71 14.72 14.73 14.76 14.92 15.33 15.34 15.90 16.07 16.10 16.10
16.19 16.22 16.37 16.37 16.82 17.21 17.23 17.65 17.67 17.89 17.90 18.05 18.53
```

A mode of angular frequency ω has the mean square amplitude σ² = (ħ/2ω) coth(ħω/2kT), in coordinates weighted by the square root of the mass. Summed over the modes, that gives each element's root mean square displacement along one axis, in pm:

| T (K) | F | Cu | Zn | Cs |
| --- | --- | --- | --- | --- |
| 0 | 6.7 | 5.5 | 4.3 | 4.7 |
| 75 | 7.7 | 7.6 | 5.6 | 7.6 |
| 150 | 9.5 | 10.2 | 7.2 | 10.5 |
| 300 | 12.8 | 14.3 | 10.0 | 14.7 |
| 600 | 17.8 | 20.1 | 14.0 | 20.8 |

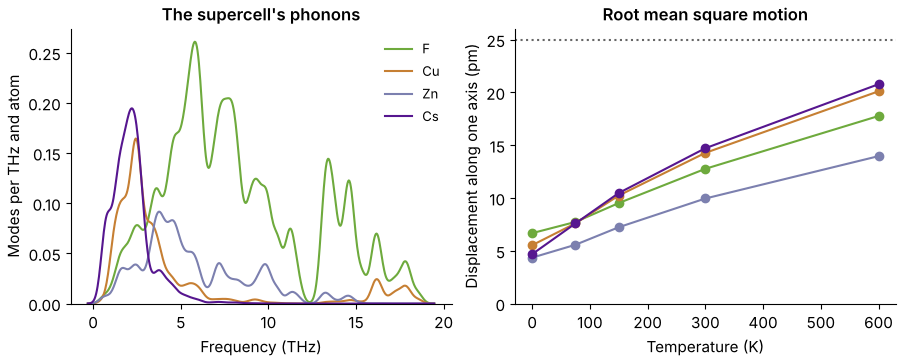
The phonons from which the supercell of 112 atoms is displaced, divided among the elements by their shares of each mode's kinetic energy (left), and each element's harmonic motion (right). Temperatures at which any element passes the dotted line aren't used.

Harmonic motion is taken as a guide only up to 25 pm, and the supercells are displaced as at 0, 300 and 600 K.

### The main supercell, of 112 atoms

At rest its 960 electrons fill 480 bands. VASP's settings, its cycles and its levels round the gap were:

```
ENCUT = 500
EDIFF = 3.36e-05
NBANDS = 581
ISMEAR = 0
SIGMA = 0.02
METAGGA = R2SCAN
LUSE_VDW = True
BPARAM = 11.95
CPARAM = 0.0093
ISYM = -1
```

```
       N       E                     dE             d eps       ncg     rms          rms(c)
DAV:   1    -0.116732267736E+04   -0.11673E+04   -0.26580E+01  3420   0.221E+01    0.124E+01
DAV:   2    -0.116677698844E+04    0.54569E+00   -0.87711E+00  3165   0.255E+01    0.780E+00
DAV:   3    -0.116650182956E+04    0.27516E+00   -0.16793E+00  2925   0.670E+00    0.424E+00
DAV:   4    -0.116648662268E+04    0.15207E-01   -0.27875E-01  3960   0.300E+00    0.278E+00
DAV:   5    -0.116647664289E+04    0.99798E-02   -0.10147E-01  4275   0.279E+00    0.777E-01
DAV:   6    -0.116647656628E+04    0.76618E-04   -0.49217E-02  3945   0.105E+00    0.259E-01
DAV:   7    -0.116647620875E+04    0.35752E-03   -0.55132E-03  3510   0.500E-01    0.202E-01
DAV:   8    -0.116647622376E+04   -0.15002E-04   -0.23204E-03  3915   0.225E-01    0.112E-01
DAV:   9    -0.116647616721E+04    0.56549E-04   -0.59996E-04  3000   0.126E-01    0.860E-02
DAV:  10    -0.116647618459E+04   -0.17382E-04   -0.31636E-04  2955   0.113E-01    0.446E-02
DAV:  11    -0.116647622482E+04   -0.40233E-04   -0.61462E-05  1725   0.611E-02    0.210E-02
DAV:  12    -0.116647623290E+04   -0.80824E-05   -0.44714E-05  1575   0.332E-02
   1 F= -.11664762E+04 E0= -.11664762E+04  d E =-.494929E-13
```

```
 k-point     2 :       0.0000    0.0000    0.0000
  band No.  band energies     occupation
    475       2.0677      2.00000
    476       2.0717      2.00000
    477       2.1436      2.00000
    478       2.1470      2.00000
    479       2.2066      2.00000
    480       2.2764      1.99942
    481       4.0502      0.00000
    482       4.7086      0.00000
    483       4.7113      0.00000
    484       4.7395      0.00000
    485       4.8601      0.00000
    486       4.8628      0.00000
```

In the supercell's zone the valence edge lies at Γ, and the conduction edge at Γ. The gap at rest is 4.0502 − 2.2764 = 1.7738 eV, the energy is −1166.4762 eV, and the root mean square force 0.009 eV/Å.

Vibrations mix levels that are closer than a phonon's energy, which here reaches 77 meV. So each edge is followed as the mean of a group of levels, cut off at the widest spacing that starts within 77 meV of the edge and ends beyond 35 meV. That is one level for the valence edge, at 2.2764 eV, and one level for the conduction edge, at 4.0502 eV. Their separation at rest is 1.7738 eV, and its change is taken as the gap's shift.

#### Main supercell at 0 K

Pattern 1, forward: 12 cycles, energy −1164.2286 eV, root mean square force 0.419 eV/Å.

```
 k-point     2 :       0.0000    0.0000    0.0000
  band No.  band energies     occupation
    475       1.9567      2.00000
    476       2.0236      2.00000
    477       2.0274      2.00000
    478       2.1036      2.00000
    479       2.2352      2.00000
    480       2.3222      2.00000
    481       3.9637      0.00000
    482       4.5063      0.00000
    483       4.6411      0.00000
    484       4.7309      0.00000
    485       4.7962      0.00000
    486       4.9314      0.00000
```

Pattern 1, reversed: 12 cycles, energy −1164.1820 eV, root mean square force 0.429 eV/Å.

```
 k-point     2 :       0.0000    0.0000    0.0000
  band No.  band energies     occupation
    475       2.0241      2.00000
    476       2.1093      2.00000
    477       2.1714      2.00000
    478       2.2318      2.00000
    479       2.3467      2.00000
    480       2.4137      2.00000
    481       3.9689      0.00000
    482       4.4611      0.00000
    483       4.6237      0.00000
    484       4.7402      0.00000
    485       4.7745      0.00000
    486       4.9574      0.00000
```

Pattern 2, forward: 12 cycles, energy −1164.1992 eV, root mean square force 0.401 eV/Å.

```
 k-point     2 :       0.0000    0.0000    0.0000
  band No.  band energies     occupation
    475       1.9323      2.00000
    476       1.9969      2.00000
    477       2.0840      2.00000
    478       2.1031      2.00000
    479       2.1810      2.00000
    480       2.2574      2.00000
    481       3.9218      0.00000
    482       4.4719      0.00000
    483       4.5849      0.00000
    484       4.6566      0.00000
    485       4.7204      0.00000
    486       4.8055      0.00000
```

Pattern 2, reversed: 12 cycles, energy −1164.1832 eV, root mean square force 0.427 eV/Å.

```
 k-point     2 :       0.0000    0.0000    0.0000
  band No.  band energies     occupation
    475       2.0659      2.00000
    476       2.1217      2.00000
    477       2.1378      2.00000
    478       2.2085      2.00000
    479       2.2896      2.00000
    480       2.4685      2.00000
    481       4.0587      0.00000
    482       4.6512      0.00000
    483       4.7096      0.00000
    484       4.8177      0.00000
    485       4.9341      0.00000
    486       4.9720      0.00000
```

Pattern 3, forward: 12 cycles, energy −1164.1811 eV, root mean square force 0.422 eV/Å.

```
 k-point     2 :       0.0000    0.0000    0.0000
  band No.  band energies     occupation
    475       2.0087      2.00000
    476       2.0480      2.00000
    477       2.1022      2.00000
    478       2.1623      2.00000
    479       2.1928      2.00000
    480       2.2994      2.00000
    481       3.9856      0.00000
    482       4.5325      0.00000
    483       4.6328      0.00000
    484       4.6777      0.00000
    485       4.7803      0.00000
    486       4.8594      0.00000
```

Pattern 3, reversed: 12 cycles, energy −1164.2361 eV, root mean square force 0.416 eV/Å.

```
 k-point     2 :       0.0000    0.0000    0.0000
  band No.  band energies     occupation
    475       2.0134      2.00000
    476       2.0840      2.00000
    477       2.1400      2.00000
    478       2.1788      2.00000
    479       2.2050      2.00000
    480       2.2907      2.00000
    481       4.0033      0.00000
    482       4.5942      0.00000
    483       4.6330      0.00000
    484       4.6975      0.00000
    485       4.7649      0.00000
    486       4.8692      0.00000
```

| Pattern | Separation, forward (eV) | Reversed (eV) | Their mean (eV) | Less that at rest (meV) | Valence edge's shift (meV) | Conduction edge's shift (meV) |
| --- | --- | --- | --- | --- | --- | --- |
| 1 | 1.6415 | 1.5552 | 1.5983 | −175.5 | +91.5 | −83.9 |
| 2 | 1.6644 | 1.5902 | 1.6273 | −146.5 | +86.5 | −60.0 |
| 3 | 1.6862 | 1.7126 | 1.6994 | −74.4 | +18.6 | −55.8 |

The mean shift of the gap is −132.1 meV, with a standard error of 30.0 meV over the 3 patterns.

#### Main supercell at 300 K

Pattern 1, forward: 12 cycles, energy −1161.4894 eV, root mean square force 0.511 eV/Å.

```
 k-point     2 :       0.0000    0.0000    0.0000
  band No.  band energies     occupation
    475       1.8346      2.00000
    476       1.9041      2.00000
    477       1.9527      2.00000
    478       2.0827      2.00000
    479       2.1842      2.00000
    480       2.3794      2.00000
    481       3.8066      0.00000
    482       4.2454      0.00000
    483       4.5527      0.00000
    484       4.6199      0.00000
    485       4.7326      0.00000
    486       4.8916      0.00000
```

Pattern 1, reversed: 12 cycles, energy −1161.2793 eV, root mean square force 0.558 eV/Å.

```
 k-point     2 :       0.0000    0.0000    0.0000
  band No.  band energies     occupation
    475       1.9808      2.00000
    476       2.1317      2.00000
    477       2.1841      2.00000
    478       2.3497      2.00000
    479       2.3913      2.00000
    480       2.5682      2.00000
    481       3.8657      0.00000
    482       4.3140      0.00000
    483       4.4943      0.00000
    484       4.6214      0.00000
    485       4.7313      0.00000
    486       4.9415      0.00000
```

Pattern 2, forward: 12 cycles, energy −1161.4573 eV, root mean square force 0.508 eV/Å.

```
 k-point     2 :       0.0000    0.0000    0.0000
  band No.  band energies     occupation
    475       1.8992      2.00000
    476       1.9605      2.00000
    477       2.0087      2.00000
    478       2.1163      2.00000
    479       2.1520      2.00000
    480       2.2371      2.00000
    481       3.8060      0.00000
    482       4.3186      0.00000
    483       4.3679      0.00000
    484       4.5527      0.00000
    485       4.6558      0.00000
    486       4.7471      0.00000
```

Pattern 2, reversed: 12 cycles, energy −1161.1610 eV, root mean square force 0.542 eV/Å.

```
 k-point     2 :       0.0000    0.0000    0.0000
  band No.  band energies     occupation
    475       1.9480      2.00000
    476       2.0730      2.00000
    477       2.1064      2.00000
    478       2.1518      2.00000
    479       2.3105      2.00000
    480       2.5372      2.00000
    481       3.9202      0.00000
    482       4.4216      0.00000
    483       4.5798      0.00000
    484       4.7212      0.00000
    485       4.8065      0.00000
    486       4.8969      0.00000
```

Pattern 3, forward: 12 cycles, energy −1161.2086 eV, root mean square force 0.548 eV/Å.

```
 k-point     2 :       0.0000    0.0000    0.0000
  band No.  band energies     occupation
    475       1.9451      2.00000
    476       2.0126      2.00000
    477       2.0570      2.00000
    478       2.1284      2.00000
    479       2.1407      2.00000
    480       2.2549      2.00000
    481       3.8267      0.00000
    482       4.2816      0.00000
    483       4.5442      0.00000
    484       4.5969      0.00000
    485       4.7070      0.00000
    486       4.7798      0.00000
```

Pattern 3, reversed: 12 cycles, energy −1161.3160 eV, root mean square force 0.520 eV/Å.

```
 k-point     2 :       0.0000    0.0000    0.0000
  band No.  band energies     occupation
    475       1.9726      2.00000
    476       2.0177      2.00000
    477       2.0884      2.00000
    478       2.1292      2.00000
    479       2.1657      2.00000
    480       2.2422      2.00000
    481       3.8726      0.00000
    482       4.3263      0.00000
    483       4.4630      0.00000
    484       4.5458      0.00000
    485       4.6992      0.00000
    486       4.7964      0.00000
```

| Pattern | Separation, forward (eV) | Reversed (eV) | Their mean (eV) | Less that at rest (meV) | Valence edge's shift (meV) | Conduction edge's shift (meV) |
| --- | --- | --- | --- | --- | --- | --- |
| 1 | 1.4272 | 1.2975 | 1.3623 | −411.5 | +197.4 | −214.1 |
| 2 | 1.5689 | 1.3830 | 1.4760 | −297.8 | +110.7 | −187.1 |
| 3 | 1.5718 | 1.6304 | 1.6011 | −172.7 | −27.9 | −200.6 |

The mean shift of the gap is −294.0 meV, with a standard error of 68.9 meV over the 3 patterns.

#### Main supercell at 600 K

Pattern 1, forward: 12 cycles, energy −1156.8537 eV, root mean square force 0.708 eV/Å.

```
 k-point     2 :       0.0000    0.0000    0.0000
  band No.  band energies     occupation
    475       1.8185      2.00000
    476       1.8322      2.00000
    477       1.8959      2.00000
    478       2.0910      2.00000
    479       2.1612      2.00000
    480       2.4274      2.00000
    481       3.6220      0.00000
    482       3.9999      0.00000
    483       4.4313      0.00000
    484       4.5318      0.00000
    485       4.6737      0.00000
    486       4.7920      0.00000
```

Pattern 1, reversed: 12 cycles, energy −1156.2999 eV, root mean square force 0.799 eV/Å.

```
 k-point     2 :       0.0000    0.0000    0.0000
  band No.  band energies     occupation
    475       2.0846      2.00000
    476       2.1753      2.00000
    477       2.2419      2.00000
    478       2.4032      2.00000
    479       2.4695      2.00000
    480       2.7653      2.00000
    481       3.6877      0.00000
    482       4.1196      0.00000
    483       4.2973      0.00000
    484       4.5312      0.00000
    485       4.6399      0.00000
    486       4.9005      0.00000
```

Pattern 2, forward: 12 cycles, energy −1156.8504 eV, root mean square force 0.709 eV/Å.

```
 k-point     2 :       0.0000    0.0000    0.0000
  band No.  band energies     occupation
    475       1.8366      2.00000
    476       1.9193      2.00000
    477       1.9872      2.00000
    478       2.1027      2.00000
    479       2.1397      2.00000
    480       2.2154      2.00000
    481       3.6270      0.00000
    482       4.0471      0.00000
    483       4.2032      0.00000
    484       4.4477      0.00000
    485       4.5687      0.00000
    486       4.6321      0.00000
```

Pattern 2, reversed: 12 cycles, energy −1155.9991 eV, root mean square force 0.792 eV/Å.

```
 k-point     2 :       0.0000    0.0000    0.0000
  band No.  band energies     occupation
    475       1.9230      2.00000
    476       2.0107      2.00000
    477       2.0704      2.00000
    478       2.1357      2.00000
    479       2.3680      2.00000
    480       2.6152      2.00000
    481       3.7549      0.00000
    482       4.1760      0.00000
    483       4.4647      0.00000
    484       4.6209      0.00000
    485       4.6798      0.00000
    486       4.8113      0.00000
```

Pattern 3, forward: 12 cycles, energy −1155.6005 eV, root mean square force 0.904 eV/Å.

```
 k-point     2 :       0.0000    0.0000    0.0000
  band No.  band energies     occupation
    475       1.8948      2.00000
    476       1.9429      2.00000
    477       2.0264      2.00000
    478       2.0829      2.00000
    479       2.0942      2.00000
    480       2.2394      2.00000
    481       3.6003      0.00000
    482       4.0839      0.00000
    483       4.4358      0.00000
    484       4.4876      0.00000
    485       4.5975      0.00000
    486       4.7091      0.00000
```

Pattern 3, reversed: 12 cycles, energy −1156.2831 eV, root mean square force 0.739 eV/Å.

```
 k-point     2 :       0.0000    0.0000    0.0000
  band No.  band energies     occupation
    475       1.9003      2.00000
    476       1.9978      2.00000
    477       2.0480      2.00000
    478       2.0780      2.00000
    479       2.1262      2.00000
    480       2.2060      2.00000
    481       3.7046      0.00000
    482       4.0725      0.00000
    483       4.2522      0.00000
    484       4.3688      0.00000
    485       4.6309      0.00000
    486       4.7089      0.00000
```

| Pattern | Separation, forward (eV) | Reversed (eV) | Their mean (eV) | Less that at rest (meV) | Valence edge's shift (meV) | Conduction edge's shift (meV) |
| --- | --- | --- | --- | --- | --- | --- |
| 1 | 1.1946 | 0.9224 | 1.0585 | −715.3 | +319.9 | −395.4 |
| 2 | 1.4116 | 1.1397 | 1.2756 | −498.2 | +138.9 | −359.3 |
| 3 | 1.3609 | 1.4986 | 1.4298 | −344.0 | −53.7 | −397.8 |

The mean shift of the gap is −519.2 meV, with a standard error of 107.7 meV over the 3 patterns.

### The small supercell, of 56 atoms

At rest its 480 electrons fill 240 bands. VASP's settings, its cycles and its levels round the gap were:

```
ENCUT = 500
EDIFF = 1.68e-05
NBANDS = 291
ISMEAR = 0
SIGMA = 0.02
METAGGA = R2SCAN
LUSE_VDW = True
BPARAM = 11.95
CPARAM = 0.0093
ISYM = -1
```

```
       N       E                     dE             d eps       ncg     rms          rms(c)
DAV:   1    -0.584515978729E+03   -0.58452E+03   -0.13593E+01  1725   0.242E+01    0.137E+01
DAV:   2    -0.584668262274E+03   -0.15228E+00   -0.13992E+01  1545   0.374E+01    0.153E+01
DAV:   3    -0.583151669985E+03    0.15166E+01   -0.36868E+00  1395   0.180E+01    0.359E+00
DAV:   4    -0.583175731573E+03   -0.24062E-01   -0.86484E-01  2040   0.524E+00    0.316E+00
DAV:   5    -0.583186679933E+03   -0.10948E-01   -0.25338E-01  1410   0.296E+00    0.196E+00
DAV:   6    -0.583183978052E+03    0.27019E-02   -0.55290E-02  2145   0.185E+00    0.834E-01
DAV:   7    -0.583181840732E+03    0.21373E-02   -0.37632E-02  1770   0.124E+00    0.384E-01
DAV:   8    -0.583182313464E+03   -0.47273E-03   -0.94985E-03  1890   0.467E-01    0.274E-01
DAV:   9    -0.583182302729E+03    0.10735E-04   -0.11169E-03  1845   0.186E-01    0.217E-01
DAV:  10    -0.583182217026E+03    0.85703E-04   -0.36581E-04  1695   0.193E-01    0.104E-01
DAV:  11    -0.583182204562E+03    0.12464E-04   -0.19099E-04  1275   0.129E-01    0.401E-02
DAV:  12    -0.583182200751E+03    0.38110E-05   -0.83117E-05  1050   0.687E-02
   1 F= -.58318220E+03 E0= -.58318220E+03  d E =-.935304E-16
```

```
 k-point     2 :       0.0000    0.0000    0.0000
  band No.  band energies     occupation
    235       1.5314      2.00000
    236       1.6661      2.00000
    237       1.7578      2.00000
    238       2.0656      2.00000
    239       2.0702      2.00000
    240       2.2746      2.00000
    241       4.0457      0.00000
    242       4.8557      0.00000
    243       4.8564      0.00000
    244       5.0376      0.00000
    245       5.6476      0.00000
    246       5.6515      0.00000
```

In the supercell's zone the valence edge lies at Γ, and the conduction edge at Γ. The gap at rest is 4.0457 − 2.2746 = 1.7711 eV, the energy is −583.1822 eV, and the root mean square force 0.010 eV/Å.

Vibrations mix levels that are closer than a phonon's energy, which here reaches 75 meV. So each edge is followed as the mean of a group of levels, cut off at the widest spacing that starts within 75 meV of the edge and ends beyond 35 meV. That is one level for the valence edge, at 2.2746 eV, and one level for the conduction edge, at 4.0457 eV. Their separation at rest is 1.7711 eV, and its change is taken as the gap's shift.

#### Small supercell at 300 K

Pattern 1, forward: 12 cycles, energy −580.5588 eV, root mean square force 0.568 eV/Å.

```
 k-point     2 :       0.0000    0.0000    0.0000
  band No.  band energies     occupation
    235       1.5392      2.00000
    236       1.5878      2.00000
    237       1.6215      2.00000
    238       1.8665      2.00000
    239       1.9788      2.00000
    240       2.2444      2.00000
    241       3.6816      0.00000
    242       4.4057      0.00000
    243       4.6142      0.00000
    244       4.8959      0.00000
    245       5.4207      0.00000
    246       5.5831      0.00000
```

Pattern 1, reversed: 13 cycles, energy −580.8826 eV, root mean square force 0.470 eV/Å.

```
 k-point     2 :       0.0000    0.0000    0.0000
  band No.  band energies     occupation
    235       1.6769      2.00000
    236       1.7628      2.00000
    237       1.8378      2.00000
    238       2.0542      2.00000
    239       2.1364      2.00000
    240       2.3096      2.00000
    241       4.0371      0.00000
    242       4.6984      0.00000
    243       4.9798      0.00000
    244       5.1583      0.00000
    245       5.6038      0.00000
    246       5.8175      0.00000
```

Pattern 2, forward: 13 cycles, energy −580.7337 eV, root mean square force 0.477 eV/Å.

```
 k-point     2 :       0.0000    0.0000    0.0000
  band No.  band energies     occupation
    235       1.6655      2.00000
    236       1.7160      2.00000
    237       1.8104      2.00000
    238       2.0462      2.00000
    239       2.2167      2.00000
    240       2.4215      2.00000
    241       3.7864      0.00000
    242       4.5759      0.00000
    243       4.6466      0.00000
    244       4.9978      0.00000
    245       5.5036      0.00000
    246       5.6991      0.00000
```

Pattern 2, reversed: 12 cycles, energy −580.6092 eV, root mean square force 0.625 eV/Å.

```
 k-point     2 :       0.0000    0.0000    0.0000
  band No.  band energies     occupation
    235       1.6194      2.00000
    236       1.7196      2.00000
    237       1.8100      2.00000
    238       1.9750      2.00000
    239       2.0390      2.00000
    240       2.3842      2.00000
    241       3.9878      0.00000
    242       4.7743      0.00000
    243       4.8911      0.00000
    244       5.0517      0.00000
    245       5.5930      0.00000
    246       5.6553      0.00000
```

| Pattern | Separation, forward (eV) | Reversed (eV) | Their mean (eV) | Less that at rest (meV) | Valence edge's shift (meV) | Conduction edge's shift (meV) |
| --- | --- | --- | --- | --- | --- | --- |
| 1 | 1.4372 | 1.7275 | 1.5823 | −188.8 | +2.4 | −186.4 |
| 2 | 1.3649 | 1.6036 | 1.4843 | −286.9 | +128.2 | −158.6 |

The mean shift of the gap is −237.8 meV, with a standard error of 49.0 meV over the 2 patterns.

### Wider groups of levels

Displacements also make the edge's levels repel those a little further out. That narrows the gap in the real crystal too, but a supercell holds only a few of those levels, and one that happens to lie close can push far too hard. In a flat band the outermost level is also just that of the site which the displacements favour most. The mean of a wider group, cut off at the widest spacing between 0.15 and 0.35 eV from the edge, has none of these effects among its own levels, real or not, though it keeps those with deeper ones, and may take in other bands that move differently. Its difference from the edge's own shift is counted as an error. In the main supercell the wide groups have 6 and 1 of the valence and conduction levels, whose means lie 1.8980 eV apart at rest. In the small supercell the wide groups have 3 and 1 of the valence and conduction levels, whose means lie 1.9089 eV apart at rest.

| Supercell | T (K) | Pattern | Separation, forward (eV) | Reversed (eV) | Their mean less that at rest (meV) |
| --- | --- | --- | --- | --- | --- |
| Main | 0 | 1 | 1.8522 | 1.7527 | −95.5 |
| Main | 0 | 2 | 1.8294 | 1.8434 | −61.7 |
| Main | 0 | 3 | 1.8500 | 1.8513 | −47.4 |
| Main | 300 | 1 | 1.7503 | 1.5981 | −223.8 |
| Main | 300 | 2 | 1.7437 | 1.7324 | −160.0 |
| Main | 300 | 3 | 1.7369 | 1.7700 | −144.6 |
| Main | 600 | 1 | 1.5843 | 1.3311 | −440.4 |
| Main | 600 | 2 | 1.5935 | 1.5677 | −317.4 |
| Main | 600 | 3 | 1.5535 | 1.6452 | −298.7 |
| Small | 300 | 1 | 1.6517 | 1.8704 | −147.9 |
| Small | 300 | 2 | 1.5583 | 1.8551 | −202.2 |

### The amplitudes against DFT's forces

The displaced supercells also test the amplitudes. DFT's forces F do the work W = −F·u against the displacements u, which for harmonic motion is twice the energy E above rest. So 2E − W/2 is the quadratic part of DFT's energy, which should equal the potential's harmonic energy, and W/2 − E is the quartic part.

| T (K) | Pattern | Potential's harmonic energy (eV) | E, mean of the pair (eV) | W, mean of the pair (eV) | Quadratic part (eV) | Quartic part (eV) |
| --- | --- | --- | --- | --- | --- | --- |
| 0 | 1 | 2.245 | 2.271 | 4.603 | 2.240 | 0.031 |
| 0 | 2 | 2.245 | 2.285 | 4.607 | 2.267 | 0.018 |
| 0 | 3 | 2.245 | 2.268 | 4.574 | 2.248 | 0.019 |
| 300 | 1 | 4.840 | 5.092 | 10.710 | 4.829 | 0.263 |
| 300 | 2 | 4.840 | 5.167 | 10.828 | 4.920 | 0.247 |
| 300 | 3 | 4.840 | 5.214 | 11.224 | 4.816 | 0.398 |
| 600 | 1 | 8.889 | 9.899 | 21.968 | 8.815 | 1.084 |
| 600 | 2 | 8.889 | 10.051 | 22.299 | 8.954 | 1.098 |
| 600 | 3 | 8.889 | 10.534 | 25.164 | 8.487 | 2.047 |

The mean work over twice the potential's mean harmonic energy is r = 1.023 at 0 K, r = 1.128 at 300 K and r = 1.302 at 600 K. A ratio above 1, from either part, means that DFT's own amplitudes would be smaller. Their squares, and with them the shift, go as 1/√r at 0 K and nearer to 1/r when warm.

### Polar waves longer than the supercell

A periodic supercell holds no wave longer than itself, and so misses the long-range field of those longitudinal optical phonons, which binds a free electron and a free hole. That part is added by Fröhlich's model, to lowest order, over a sphere of wave vectors with the volume of the supercell's zone. Its radius is q = (6π²/1802)^(1/3) = 0.3203 Å⁻¹. A phonon of energy ħω and strength s moves an edge of mass m into the gap by s (e²k/π) [(n + 1) arctan(q/k) + (n/2) ln|(q − k)/(q + k)|], where k = √(2mω/ħ), n is its Bose occupation and e² = 14.400 eV Å. The second term, for absorption, works against the first, so this part need not grow on warming. Its singularity at q = k is rounded off over a tenth of k.

The phonons and strengths are the poles of the inverse of the direction-averaged permittivity, from this structure's Born charges, modes at Γ and electronic permittivity, ε∞ = 2.782. Those three are taken from the calculation of the permittivity and Born charges, by perturbation theory and finite displacements. The strengths add up to 0.2151, which is 1/ε∞ less the inverse of the static permittivity. The bands' curvatures are second differences of VASP's r²SCAN levels in the relaxed structure, at each edge and 0.05 Å⁻¹ to either side of it:

| Inverse mass (1/mₑ) | Along x | Along y | Along z |
| --- | --- | --- | --- |
| Holes | 0.126 | 0.283 | 0.063 |
| Electrons | 0.829 | 1.386 | 0.787 |

The masses are the inverses of these, and are capped at 50 electron masses. An inverse mass under 0.1 means that the level moves by under 1 meV over that step, or the wrong way, so it shows little more than that the band is flat there. The formula is averaged over 400 directions d, along each of which the inverse mass is the sum of d²/m over x, y and z.

| Phonon (meV) | Strength s | Hole at 0 K (meV) | Electron at 0 K (meV) | Hole at 300 K (meV) | Electron at 300 K (meV) | Hole at 600 K (meV) | Electron at 600 K (meV) |
| --- | --- | --- | --- | --- | --- | --- | --- |
| 4.36 | 0.0218 | 11.6 | 5.0 | 59.8 | 30.1 | 112.2 | 57.5 |
| 5.83 | 0.0047 | 2.8 | 1.2 | 10.8 | 5.7 | 19.7 | 10.7 |
| 6.55 | 0.0006 | 0.4 | 0.2 | 1.4 | 0.7 | 2.4 | 1.4 |
| 6.94 | 0.0001 | 0.1 | 0.0 | 0.2 | 0.1 | 0.4 | 0.2 |
| 7.44 | 0.0004 | 0.3 | 0.1 | 0.8 | 0.4 | 1.4 | 0.8 |
| 10.20 | 0.0002 | 0.2 | 0.1 | 0.4 | 0.2 | 0.6 | 0.4 |
| 10.75 | 0.0003 | 0.2 | 0.1 | 0.4 | 0.2 | 0.7 | 0.4 |
| 10.94 | 0.0004 | 0.3 | 0.1 | 0.6 | 0.4 | 1.0 | 0.7 |
| 11.03 | 0.0052 | 3.9 | 1.8 | 8.0 | 4.8 | 13.0 | 8.5 |
| 13.01 | 0.0006 | 0.5 | 0.2 | 0.9 | 0.6 | 1.4 | 1.0 |
| 13.15 | 0.0010 | 0.8 | 0.4 | 1.4 | 0.9 | 2.2 | 1.6 |
| 16.63 | 0.0007 | 0.6 | 0.3 | 0.9 | 0.6 | 1.2 | 1.0 |
| 17.69 | 0.0041 | 3.5 | 1.7 | 4.8 | 3.2 | 6.5 | 5.3 |
| 18.70 | 0.0006 | 0.6 | 0.3 | 0.7 | 0.5 | 0.9 | 0.8 |
| 19.95 | 0.0046 | 4.2 | 2.1 | 5.1 | 3.6 | 6.5 | 5.7 |
| 22.26 | 0.0044 | 4.1 | 2.1 | 4.6 | 3.3 | 5.5 | 5.2 |
| 22.95 | 0.0023 | 2.2 | 1.1 | 2.4 | 1.8 | 2.8 | 2.8 |
| 24.03 | 0.0040 | 3.8 | 1.9 | 4.1 | 3.0 | 4.5 | 4.6 |
| 25.14 | 0.0001 | 0.1 | 0.1 | 0.1 | 0.1 | 0.2 | 0.2 |
| 26.16 | 0.0189 | 18.2 | 9.5 | 18.7 | 13.8 | 19.4 | 21.0 |
| 29.17 | 0.0070 | 6.9 | 3.7 | 6.8 | 5.1 | 6.4 | 7.5 |
| 30.13 | 0.0002 | 0.2 | 0.1 | 0.2 | 0.2 | 0.2 | 0.3 |
| 33.18 | 0.0042 | 4.3 | 2.3 | 4.0 | 3.0 | 3.5 | 4.3 |
| 34.91 | 0.0004 | 0.4 | 0.2 | 0.4 | 0.3 | 0.3 | 0.4 |
| 37.33 | 0.0229 | 24.1 | 13.3 | 22.0 | 16.3 | 17.6 | 22.6 |
| 39.45 | 0.0021 | 2.3 | 1.3 | 2.1 | 1.5 | 1.6 | 2.1 |
| 40.63 | 0.0158 | 17.0 | 9.5 | 15.4 | 11.3 | 11.9 | 15.3 |
| 42.26 | 0.0024 | 2.6 | 1.5 | 2.4 | 1.7 | 1.8 | 2.3 |
| 43.40 | 0.0304 | 33.0 | 18.7 | 29.9 | 21.7 | 22.7 | 28.8 |
| 48.09 | 0.0035 | 3.9 | 2.3 | 3.6 | 2.6 | 2.7 | 3.3 |
| 53.17 | 0.0042 | 4.8 | 2.8 | 4.4 | 3.1 | 3.4 | 3.9 |
| 54.41 | 0.0075 | 8.5 | 5.0 | 7.9 | 5.5 | 6.1 | 6.8 |
| 61.24 | 0.0204 | 23.7 | 14.2 | 22.3 | 15.2 | 17.7 | 18.2 |
| 66.55 | 0.0092 | 10.9 | 6.6 | 10.3 | 7.0 | 8.5 | 8.2 |
| 69.54 | 0.0006 | 0.8 | 0.5 | 0.7 | 0.5 | 0.6 | 0.6 |
| 73.32 | 0.0090 | 10.7 | 6.7 | 10.4 | 6.9 | 8.7 | 7.9 |
| Sum | 0.2151 | 212.3 | 117.0 | 268.6 | 175.9 | 316.3 | 262.1 |

Both edges move into the gap, so its shift is minus their sum. A band isn't parabolic over the whole sphere, so the sum is repeated with every mass halved and doubled, and the larger change is its error bar.

| T (K) | Shift of the gap (meV) | With the masses halved | Doubled | Error bar |
| --- | --- | --- | --- | --- |
| 0 | −329.3 | −265.8 | −393.9 | 64.6 |
| 300 | −444.4 | −383.3 | −494.1 | 61.1 |
| 600 | −578.4 | −541.6 | −595.6 | 36.8 |

Fröhlich's coupling constant, the sum of s e²k/2ħω averaged over directions, is 13.68 for holes and 5.19 for electrons with these masses. The carriers' calculation uses its own bands' thermally averaged masses and one effective phonon, so its constants differ.

### Thermal expansion

The supercells keep the static lattice. In the calculation of compression and biaxial strain, VASP's relaxations under pressure changed this polymorph's gap by dE/d ln V = 1.05 eV. The calculation of thermal expansion and heat capacity works to first order in the phonons' Grüneisen tensors, in the structure search's learned potential, which isn't PET-MAD. It gave the volume's expansion coefficient, in 10⁻⁶/K, as 46.2 at 100 K, 61.3 at 200 K, 66.4 at 300 K, 68.6 at 400 K and 70.3 at 600 K. That is joined by straight lines from zero at 0 K and integrated. This leaves out the expansion by zero-point motion, and takes the cell to swell in the shape in which it shrinks under pressure.

| T (K) | ΔV/V | Shift of the gap (meV) |
| --- | --- | --- |
| 300 | 0.01407 | 1.05 eV × 0.01407 = +14.8 |
| 600 | 0.03471 | 1.05 eV × 0.03471 = +36.5 |

### Error bars and the sum

The sampling error is the standard error over the patterns. The error from the choice of levels is the difference from the wide groups' mean shifts, of −68.2 meV at 0 K, −176.1 meV at 300 K and −352.1 meV at 600 K. The error from the size is the difference between the two supercells' wide groups at 300 K, |−176.1 − (−175.1)| = 1.1 meV, or that difference's standard error of 36.4 meV if it is more. It includes the smaller supercell's sampling noise and its coarser sum over the electrons' wave vectors, and tests no direction in which the two are equally long. At another temperature it is multiplied by the ratio of the wide groups' shifts, capped at 2. The error from the amplitudes is the shift times |1/√r − 1| at 0 K, and times |1/r − 1| above.

| T (K) | Sampling (meV) | Choice of levels (meV) | Supercell's size, by the wider groups (meV) | Amplitudes (meV) | In quadrature (meV) | DFT's restoring work over the harmonic one |
| --- | --- | --- | --- | --- | --- | --- |
| 0 | 30.0 | 63.9 | 14.1 | 1.5 | 72.0 | 1.02 |
| 300 | 68.9 | 117.9 | 36.4 | 33.4 | 145.2 | 1.13 |
| 600 | 107.7 | 167.0 | 72.8 | 120.4 | 243.5 | 1.30 |

The parts add up as follows, and their bars in quadrature.

| T (K) | In the supercell (meV) | By longer polar waves (meV) | By expansion (meV) | In all (meV) |
| --- | --- | --- | --- | --- |
| 0 | −132 ± 72 | −329 ± 65 | 0 | −461 ± 97 |
| 300 | −294 ± 145 | −444 ± 61 | +15 | −723 ± 158 |
| 600 | −519 ± 243 | −578 ± 37 | +36 | −1061 ± 246 |

Between 300 and 600 K the slope is (−1061 − (−723))/300 = −1.127 meV/K. The patterns' own slopes in the supercell are −1.013, −0.668 and −0.571 meV/K, with a standard error of 0.134. The errors from the levels, the size and the amplitudes change between those temperatures by 0.164, 0.121 and 0.290 meV/K, and all four in quadrature give ±0.379 meV/K.

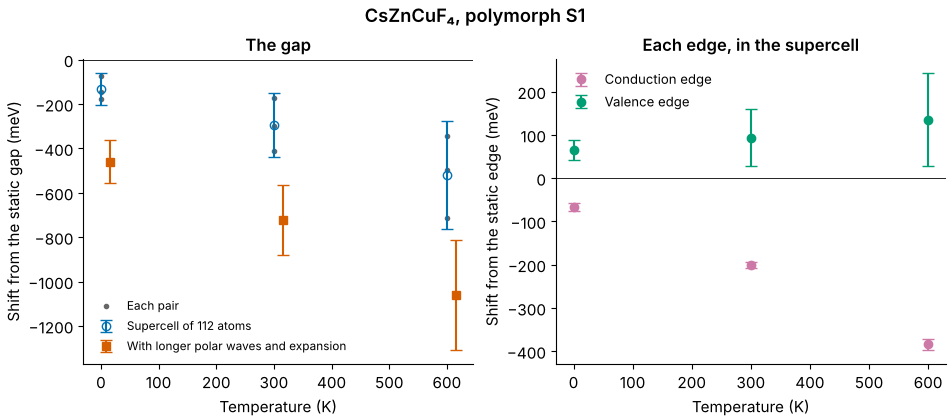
The gap's shift from its value with the atoms at rest, with its error bars (left), and each edge's shift in the main supercell, with its standard error (right). Points of one temperature are set a little apart.

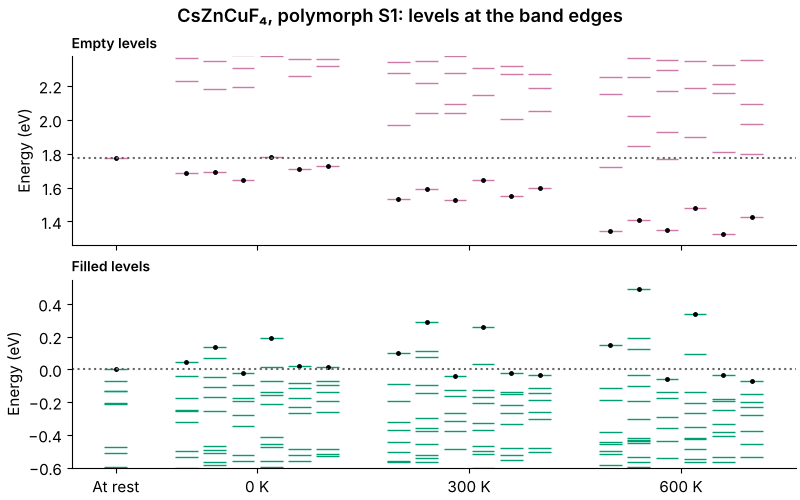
The levels at each band edge's wave vector in the main supercell, at rest and in each displaced arrangement that is used, measured from the highest filled level at rest. Black dots are the means that stand for the edges, and the dotted lines are those at rest.

### Limits

No bar covers the functional's error in the coupling, or the error of the expansion's part. Self-trapping and spin–orbit coupling are left out. Each edge is followed at one wave vector, and another may pass it.

The valence edge lies among many close levels, so its outermost ones pick out whichever sites the displacements favour. Reversal doesn't cancel that, and it grows with the supercell. Its wider group moves by +2, −24 and −32 meV, which that edge's standard errors don't cover, and the error from the choice of levels is one-sided, towards a smaller shift.

At 600 K DFT's restoring work is over 1.25 times the harmonic one. The amplitudes' error is then one-sided, towards a smaller shift.

Fröhlich's coupling constant is 13.7 for holes and 5.2 for electrons, from the masses at the very edges and summed over all polar phonons (thermally averaged masses and one effective phonon, as used for mobility, give other values). The longer polar waves are taken only to lowest order, which no bar covers.

The longer polar waves' part is for a free electron and a free hole, and would be smaller for a bound pair. Its bar is from halving and doubling the masses.

The expansion by zero-point motion is left out.

### Wall time and hardware

Phonons by finite displacements in PET-MAD, supercells of 112 and 56 atoms: 70 s of wall time on 16 virtual x86-64 CPUs (AMD EPYC), loading included
VASP, r²SCAN+rVV10, self-consistent supercell of 112 atoms: a median of 26 min of wall time each (8 to 45 over 19 runs, to the nearest minute), on 60 virtual x86-64 CPUs of shared hosts
VASP, r²SCAN+rVV10, self-consistent supercell of 56 atoms: a median of 3 min of wall time each (3 to 17 over 5 runs, to the nearest minute), on 60 virtual x86-64 CPUs of shared hosts
